# The orderings of K2AgPb3AuO6 on framework F2

The nominal charges in K2AgPb3AuO6 are K +1, Ag +1, Pb +2, Au +3 and O -2. This lists ways in which its elements can be arranged on one framework, each relaxed, atoms and cell together. These energies come from a learned interatomic potential, not from DFT, and are for static structures at zero pressure.

Framework F2 was taken from state S10. In its cell of 52 atoms, K and Pb share sites and Ag and Au share sites, which gives 8817900 arrangements. With the shared sites taken as alike it has space group P-1, and 4 symmetry operations map the cell on itself. 793 distinct ones were relaxed. A lattice cluster expansion proposed most of them, by importance sampling, but every energy is the potential's own. In 36 the atoms left the framework as they relaxed.

The mean cell, in Å and degrees: a 8.778, b 9.576, c 12.877, α 106.9, β 72.7, γ 94.3
Its other atoms, in fractional coordinates:
O 0.265 0.538 0.066
O 0.747 0.489 0.447
O 0.998 0.751 0.192
O 0.524 0.781 0.324
O 0.884 0.394 0.094
O 0.149 0.628 0.405
O 0.728 0.918 0.536
O 0.286 0.102 0.970
O 0.950 0.621 0.687
O 0.571 0.899 0.825
O 0.328 0.782 0.589
O 0.690 0.249 0.921
O 0.759 0.030 0.062
O 0.257 0.993 0.446
O 0.495 0.247 0.187
O 0.020 0.262 0.316
O 0.384 0.898 0.094
O 0.634 0.128 0.414
O 0.254 0.426 0.532
O 0.777 0.595 0.964
O 0.438 0.113 0.688
O 0.068 0.405 0.814
O 0.836 0.271 0.588
O 0.199 0.741 0.917
The shared sites:
1 0.624 0.454 0.086
2 0.757 0.263 0.253
3 0.902 0.070 0.416
4 0.485 0.953 0.504
5 0.763 0.761 0.256
6 0.282 0.319 0.012
7 0.015 0.510 0.254
8 0.082 0.842 0.563
9 0.329 0.934 0.790
10 0.438 0.682 0.943
11 0.036 0.570 0.003
12 0.761 0.761 0.754
13 0.736 0.703 0.497
14 0.700 0.090 0.713
15 0.110 0.957 0.092
16 0.258 0.767 0.255
17 0.408 0.572 0.414
18 0.992 0.448 0.500
19 0.258 0.255 0.254
20 0.781 0.813 0.006
21 0.520 0.010 0.248
22 0.580 0.348 0.566
23 0.825 0.435 0.786
24 0.939 0.175 0.939
25 0.533 0.076 0.002
26 0.252 0.257 0.750
27 0.245 0.211 0.495
28 0.198 0.589 0.715

Each line gives the elements on the shared sites in that order, the space group before relaxing if it isn't P1, the number of arrangements that symmetry makes the same as this one, the relaxed volume in Å³/atom, and the energy in meV per atom above the lowest state of K2AgPb3AuO6 that the search found. These are the 100 lowest of the 793, in no order.

Pb K Pb Pb Ag Au K Pb K Pb Pb Ag Au K Pb K Pb Pb Ag Au K K K Pb Pb Ag Au Pb, ×4, 18.59, +21.7
Pb K Pb Pb Au Ag K Pb K Pb Pb Au Ag K Pb K Pb Pb Au Ag K Pb K Pb Pb Au Ag K, P-1, ×1, 18.62, +13.7
Pb K Pb Pb Ag Ag K Pb K Pb Pb Ag Au K Pb K Pb Pb Au Ag K Pb K Pb Pb Au Au K, ×4, 18.62, +14.8
Pb K Pb Pb Au Ag K Pb K Pb Pb Au Au K Pb K K Pb Ag Au K Pb K Pb Pb Ag Ag Pb, ×4, 18.61, +22.6
Pb K K Pb Au Au K Pb K Pb Pb Ag Ag Pb Pb K Pb Pb Ag Au K Pb K Pb Pb Au Ag K, ×4, 18.60, +21.2
Pb K Pb Pb Au Ag K Pb K Pb Pb Ag Ag Pb Pb K Pb Pb Au Au K Pb K K Pb Ag Au K, ×4, 18.49, +22.2
Pb K K Pb Au Ag K Pb Pb Pb Pb Ag Au K Pb K Pb Pb Au Au K Pb K Pb Pb Ag Ag K, ×4, 18.56, +18.3
Pb K Pb Pb Ag Ag K Pb K Pb Pb Ag Au K Pb K Pb Pb Au Au K Pb K Pb Pb Au Ag K, P-1, ×2, 18.60, +15.0
Pb K K Pb Ag Au K Pb K Pb Pb Ag Au K Pb K Pb Pb Au Ag K Pb Pb Pb Pb Au Ag K, ×4, 18.52, +22.1
K K Pb Pb Ag Ag K Pb K Pb Pb Ag Au Pb Pb K Pb Pb Au Au K Pb K Pb Pb Ag Au K, ×4, 18.50, +20.1
Pb K Pb Pb Ag Au K Pb K Pb Pb Ag Au K Pb K Pb Pb Ag Au K K K Pb Pb Au Ag Pb, ×4, 18.57, +20.5
K K Pb Pb Ag Au K Pb K Pb Pb Ag Au K Pb K Pb Pb Ag Au K Pb Pb Pb Pb Ag Au K, ×4, 18.58, +17.5
Pb K Pb Pb Au Au K Pb K K Pb Ag Au K Pb K Pb Pb Au Ag K Pb Pb Pb Pb Ag Ag K, ×4, 18.51, +20.4
Pb K Pb Pb Ag Ag K Pb K Pb Pb Ag Au K Pb K Pb Pb Au Au K Pb K Pb Pb Ag Au K, ×4, 18.60, +13.3
K K Pb Pb Au Ag K Pb K Pb Pb Ag Au K Pb K Pb Pb Ag Au K Pb K Pb Pb Au Ag Pb, ×4, 18.59, +22.3
Pb K Pb Pb Au Ag K Pb K Pb Pb Au Ag K Pb K K Pb Ag Ag K Pb Pb Pb Pb Au Au K, ×4, 18.62, +22.7
Pb K Pb Pb Ag Au K Pb Pb Pb Pb Ag Au K Pb K Pb Pb Ag Au K K K Pb Pb Ag Au K, ×4, 18.61, +22.8
Pb K Pb Pb Au Au K K K Pb Pb Ag Au K Pb K Pb Pb Ag Au K Pb K Pb Pb Ag Ag Pb, ×4, 18.61, +23.1
Pb K Pb Pb Au Ag K Pb K Pb Pb Ag Au Pb K K Pb Pb Au Ag K Pb K Pb Pb Ag Au K, ×4, 18.56, +20.8
Pb K K Pb Ag Ag K Pb K Pb Pb Ag Au Pb Pb K K Pb Au Au K Pb K Pb Pb Ag Au Pb, ×4, 18.53, +22.1
Pb K Pb Pb Au Ag K Pb K Pb Pb Ag Ag Pb Pb K Pb Pb Au Au K Pb K K Pb Au Ag K, ×4, 18.51, +21.6
Pb K K Pb Ag Ag K Pb K Pb Pb Ag Au Pb Pb K Pb Pb Ag Au K Pb K Pb Pb Au Au K, ×4, 18.61, +20.4
Pb K Pb Pb Ag Au K Pb K Pb Pb Ag Au K Pb K Pb Pb Ag Au K Pb Pb K Pb Au Ag K, ×4, 18.64, +22.2
Pb K Pb Pb Au Ag K Pb Pb Pb Pb Ag Ag K Pb K Pb Pb Ag Au K Pb K K Pb Au Au K, ×4, 18.54, +21.4
Pb K Pb Pb Au Ag K Pb K Pb Pb Ag Ag K Pb K Pb Pb Au Au K Pb K Pb Pb Ag Au K, P-1, ×2, 18.59, +13.6
Pb K Pb Pb Au Ag K Pb K Pb Pb Ag Au K Pb K Pb Pb Au Au K Pb K Pb Pb Ag Ag K, P-1, ×2, 18.59, +14.0
Pb K K Pb Au Ag K Pb K Pb Pb Ag Ag Pb Pb K Pb Pb Ag Au K Pb K Pb Pb Au Au K, ×4, 18.62, +20.2
K K Pb Pb Au Au K Pb Pb Pb Pb Ag Ag K K K Pb Pb Au Au K Pb Pb Pb Pb Ag Ag K, ×2, 18.54, +20.0
Pb K Pb Pb Ag Au K Pb K Pb Pb Ag Ag K Pb K Pb Pb Au Ag K Pb K Pb Pb Au Au K, P-1, ×2, 18.61, +16.0
Pb K Pb Pb Ag Ag K Pb K Pb Pb Ag Au Pb Pb K K Pb Au Au K Pb K Pb Pb Ag Au K, ×4, 18.58, +20.5
Pb K Pb Pb Au Ag K Pb K Pb Pb Ag Au K Pb K Pb Pb Au Ag K Pb K Pb Pb Ag Au K, ×2, 18.60, +13.4
Pb K Pb Pb Au Au K Pb K Pb Pb Ag Au K Pb K Pb Pb Ag Ag K K Pb Pb Pb Au Ag K, ×4, 18.52, +22.0
K K Pb Pb Ag Au K Pb K Pb Pb Au Ag K Pb K Pb Pb Ag Au K Pb Pb Pb Pb Ag Au K, ×4, 18.58, +21.6
Pb K Pb Pb Ag Au K Pb K Pb Pb Ag Au K Pb K K Pb Ag Au K Pb Pb Pb Pb Ag Au K, ×4, 18.59, +18.9
Pb K Pb Pb Au Au K Pb K Pb Pb Au Au K Pb K K Pb Ag Ag K Pb K Pb Pb Ag Ag Pb, ×4, 18.61, +19.5
K K Pb Pb Au Au K Pb K Pb Pb Ag Au K Pb K Pb Pb Ag Au K Pb Pb Pb Pb Ag Ag K, ×4, 18.58, +17.9
Pb K K Pb Ag Ag K Pb K Pb Pb Ag Au K Pb K Pb Pb Au Au K Pb K Pb Pb Ag Au Pb, ×4, 18.59, +18.8
Pb K K Pb Au Ag K Pb K Pb Pb Ag Au Pb Pb K Pb Pb Ag Ag K Pb K Pb Pb Au Au K, ×4, 18.62, +21.2
K K Pb Pb Au Ag K Pb K Pb Pb Au Au K Pb K Pb Pb Ag Ag K Pb Pb Pb Pb Ag Au K, ×4, 18.58, +20.1
K K Pb Pb Au Ag K Pb K Pb Pb Ag Ag Pb Pb K Pb Pb Au Ag K Pb K Pb Pb Au Au K, ×4, 18.55, +22.9
Pb K K Pb Ag Au K Pb K Pb Pb Ag Au Pb Pb K Pb Pb Ag Ag K Pb K Pb Pb Au Au K, ×4, 18.61, +23.1
Pb K Pb Pb Au Ag K Pb Pb Pb Pb Ag Ag K Pb K K Pb Ag Au K Pb K Pb Pb Au Au K, ×4, 18.52, +22.6
Pb K K Pb Ag Au K Pb K Pb Pb Ag Au Pb Pb K K Pb Au Ag K Pb K Pb Pb Ag Au Pb, ×4, 18.52, +22.2
Pb K Pb Pb Au Ag K Pb K Pb Pb Ag Au K Pb K Pb Pb Au Ag K Pb K Pb Pb Au Ag K, ×4, 18.61, +14.0
Pb K K Pb Au Au K Pb K Pb Pb Ag Au K Pb K Pb Pb Au Ag K Pb Pb Pb Pb Ag Ag K, ×4, 18.50, +19.2
Pb K Pb Pb Au Ag K Pb K Pb Pb Ag Ag K Pb K Pb Pb Au Ag K Pb K Pb Pb Au Au K, ×4, 18.62, +14.5
Pb K Pb Pb Ag Au K Pb K Pb Pb Ag Ag K Pb K Pb Pb Ag Au K Pb K Pb Pb Au Au K, ×4, 18.64, +14.2
Pb K Pb Pb Au Ag K Pb K Pb Pb Ag Ag K Pb K K Pb Au Au K Pb K Pb Pb Au Ag Pb, ×4, 18.55, +18.6
Pb K Pb Pb Ag Au K Pb K Pb Pb Ag Au K Pb K K Pb Au Au K Pb K Pb Pb Ag Ag Pb, ×4, 18.59, +18.2
K K Pb Pb Ag Au K Pb K Pb Pb Au Au K Pb K Pb Pb Au Ag K Pb Pb Pb Pb Ag Ag K, ×4, 18.60, +18.3
K K Pb Pb Ag Ag K Pb K Pb Pb Ag Au K Pb K Pb Pb Au Ag K Pb Pb Pb Pb Au Au K, ×4, 18.58, +20.6
K K Pb Pb Au Au K Pb K Pb Pb Ag Au K Pb K Pb Pb Au Ag K Pb Pb Pb Pb Ag Ag K, ×4, 18.58, +16.0
Pb K Pb Pb Ag Au K Pb K K Pb Ag Au K Pb K Pb Pb Ag Au K Pb K Pb Pb Ag Au Pb, ×4, 18.56, +22.8
K K Pb Pb Ag Au K Pb K Pb Pb Au Ag K Pb K Pb Pb Au Au K Pb Pb Pb Pb Ag Ag K, ×4, 18.59, +19.7
Pb K Pb Pb Au Au K Pb K Pb Pb Au Ag K Pb K Pb Pb Ag Ag K Pb K Pb Pb Au Ag K, ×4, 18.63, +15.2
Pb K K Pb Au Ag K Pb K Pb Pb Ag Ag Pb Pb K Pb Pb Au Ag K Pb K Pb Pb Au Au K, ×4, 18.62, +19.2
Pb K K Pb Ag Ag K Pb Pb Pb Pb Ag Au K Pb K Pb Pb Au Au K Pb K K Pb Au Ag Pb, ×4, 18.45, +22.3
Pb K Pb Pb Au Au K Pb K Pb Pb Ag Ag Pb Pb K K Pb Au Au K Pb K K Pb Ag Ag Pb, ×4, 18.47, +21.7
Pb K Pb Pb Au Au K K K Pb Pb Ag Au Pb Pb K Pb Pb Ag Ag K Pb K Pb Pb Ag Au K, ×4, 18.57, +23.2
Pb K Pb Pb Au Ag K Pb K Pb Pb Ag Au K Pb K K Pb Au Ag K Pb Pb Pb Pb Ag Au K, ×4, 18.61, +18.1
Pb K Pb Pb Ag Au K Pb Pb K Pb Ag Au K Pb K Pb Pb Ag Au K Pb K Pb Pb Ag Au K, ×4, 18.62, +21.1
Pb K Pb Pb Ag Ag K Pb K Pb Pb Au Au K Pb K Pb Pb Ag Au K Pb K Pb Pb Au Ag K, P-1, ×2, 18.64, +15.6
Pb K Pb Pb Ag Au K Pb K Pb Pb Ag Au K Pb K Pb Pb Ag Au K Pb K Pb Pb Ag Au K, P-1, ×1, 18.63, +11.3
Pb K Pb Pb Au Ag K Pb K Pb Pb Ag Au K Pb K Pb Pb Ag Au K Pb K Pb Pb Au Ag K, P-1, ×2, 18.60, +14.5
Pb K K Pb Au Ag K Pb K Pb Pb Ag Au Pb Pb K Pb Pb Au Ag K Pb K Pb Pb Ag Au K, ×4, 18.58, +17.1
Pb K Pb Pb Ag Ag K Pb K Pb Pb Au Au K Pb K Pb Pb Ag Ag K Pb K Pb Pb Au Au K, ×2, 18.65, +15.0
Pb K Pb Pb Ag Ag K Pb K Pb Pb Ag Au Pb Pb K K Pb Ag Au K Pb K Pb Pb Au Au K, ×4, 18.60, +22.0
Pb K Pb Pb Au Ag K Pb K Pb Pb Ag Au K Pb K Pb Pb Ag Ag K Pb K Pb Pb Au Au K, ×4, 18.62, +14.3
Pb K K Pb Au Au K Pb K Pb Pb Ag Au K Pb K Pb Pb Ag Ag K Pb Pb Pb Pb Ag Au K, ×4, 18.55, +21.7
Pb K K Pb Au Au K Pb K Pb Pb Ag Ag Pb Pb K Pb Pb Au Ag K Pb K Pb Pb Au Ag K, ×4, 18.58, +20.4
K K Pb Pb Au Ag K Pb Pb Pb Pb Ag Ag K Pb K Pb Pb Au Au K Pb K Pb Pb Au Ag K, ×4, 18.54, +18.3
K K K Pb Au Au K Pb Pb Pb Pb Ag Ag K Pb K Pb Pb Au Au K Pb Pb Pb Pb Ag Ag K, ×4, 18.47, +23.3
Pb K K Pb Ag Au K Pb K Pb Pb Ag Au K Pb K Pb Pb Ag Au K Pb K Pb Pb Ag Au Pb, ×4, 18.60, +18.8
Pb K Pb Pb Au Ag K Pb K Pb Pb Au Au K Pb K Pb Pb Ag Ag K Pb K Pb Pb Au Ag K, ×4, 18.63, +15.3
K K Pb Pb Ag Au K Pb K Pb Pb Ag Ag K Pb K Pb Pb Au Au K Pb Pb Pb Pb Au Ag K, ×4, 18.61, +20.4
Pb K Pb Pb Ag Au K Pb K Pb Pb Au Ag K Pb K K Pb Au Ag K Pb K Pb Pb Au Ag Pb, ×4, 18.59, +21.5
Pb K Pb Pb Au Au K Pb K Pb Pb Ag Au K Pb K Pb Pb Au Ag K Pb Pb K Pb Ag Ag K, ×4, 18.59, +23.2
K K Pb Pb Au Ag K Pb K Pb Pb Ag Au K Pb K Pb Pb Au Ag K Pb Pb Pb Pb Ag Au K, ×4, 18.56, +16.4
Pb K Pb Pb Au Au K Pb Pb Pb Pb Ag Ag K Pb K K Pb Au Ag K Pb K Pb Pb Ag Au K, ×4, 18.50, +19.9
Pb K K Pb Ag Ag K Pb K Pb Pb Ag Au Pb Pb K Pb Pb Au Au K Pb K Pb Pb Ag Au K, ×4, 18.58, +16.5
Pb K Pb Pb Au Au K Pb K Pb Pb Ag Au K Pb K Pb Pb Ag Au K Pb K Pb Pb Ag Ag K, ×4, 18.60, +13.3
Pb K Pb Pb Ag Ag K Pb K Pb Pb Ag Au K Pb K Pb Pb Ag Au K Pb K Pb Pb Au Au K, ×4, 18.63, +13.7
Pb K K Pb Ag Au K Pb K Pb Pb Ag Au K Pb K Pb Pb Ag Au K Pb Pb Pb Pb Ag Au K, ×4, 18.55, +21.0
Pb K Pb Pb Au Au K Pb K Pb Pb Ag Au K Pb K Pb Pb Ag Ag K Pb K Pb Pb Au Ag K, ×4, 18.62, +14.5
Pb K Pb Pb Au Au K Pb K Pb Pb Ag Ag K K K Pb Pb Au Au K Pb Pb Pb Pb Ag Ag K, ×4, 18.58, +18.9
Pb K Pb Pb Au Au K Pb K Pb Pb Ag Ag K Pb K Pb Pb Ag Ag K Pb K Pb Pb Au Au K, P-1, ×2, 18.63, +15.3
Pb K Pb Pb Au Au K Pb K Pb Pb Ag Ag K Pb K K Pb Au Ag K Pb K Pb Pb Ag Au Pb, ×4, 18.54, +16.5
Pb K Pb Pb Ag Au K Pb K Pb Pb Au Au K K K Pb Pb Au Ag K Pb K Pb Pb Ag Ag Pb, ×4, 18.55, +22.0
Pb K Pb Pb Au Ag K Pb K Pb Pb Au Ag K Pb K K Pb Au Ag K Pb K Pb Pb Au Ag Pb, ×4, 18.59, +19.0
Pb K K Pb Au Au K Pb K Pb Pb Ag Ag Pb Pb K Pb Pb Au Ag K Pb K Pb Pb Ag Au K, ×4, 18.58, +18.2
Pb K Pb Pb Ag Au K Pb K Pb Pb Au Au K Pb K Pb Pb Ag Ag K Pb K Pb Pb Au Ag K, P-1, ×2, 18.64, +15.3
Pb K Pb Pb Au Ag K K K Pb Pb Ag Au Pb Pb K Pb Pb Ag Au K Pb K Pb Pb Ag Au K, ×4, 18.56, +22.1
K K Pb Pb Ag Au K Pb K Pb Pb Ag Ag K Pb K Pb Pb Au Au K Pb Pb Pb Pb Ag Au K, ×4, 18.57, +18.4
K K Pb Pb Ag Au K Pb K Pb Pb Ag Au K Pb K Pb Pb Au Au K Pb K Pb Pb Ag Ag Pb, ×4, 18.59, +17.1
Pb K Pb Pb Au Au K Pb K Pb Pb Ag Au K K K Pb Pb Au Ag K Pb Pb Pb Pb Ag Ag K, ×4, 18.51, +17.0
Pb K K Pb Ag Au K Pb K Pb Pb Ag Au K Pb K Pb Pb Ag Au K Pb Pb Pb Pb Au Ag K, ×4, 18.54, +22.6
K K Pb Pb Au Au K Pb K Pb Pb Au Ag K Pb K Pb Pb Au Ag K Pb Pb Pb Pb Ag Ag K, ×4, 18.59, +18.2
K K Pb Pb Au Ag K Pb K Pb Pb Ag Au K Pb K Pb Pb Au Ag K Pb Pb Pb Pb Au Ag K, ×4, 18.57, +17.7
Pb K Pb Pb Au Ag K Pb K Pb Pb Au Ag K Pb K Pb Pb Ag Au K Pb K Pb Pb Ag Au K, ×4, 18.61, +15.1
K K Pb Pb Ag Au K Pb K Pb Pb Ag Au K Pb K Pb Pb Au Ag K Pb Pb Pb Pb Ag Au K, ×4, 18.58, +17.0

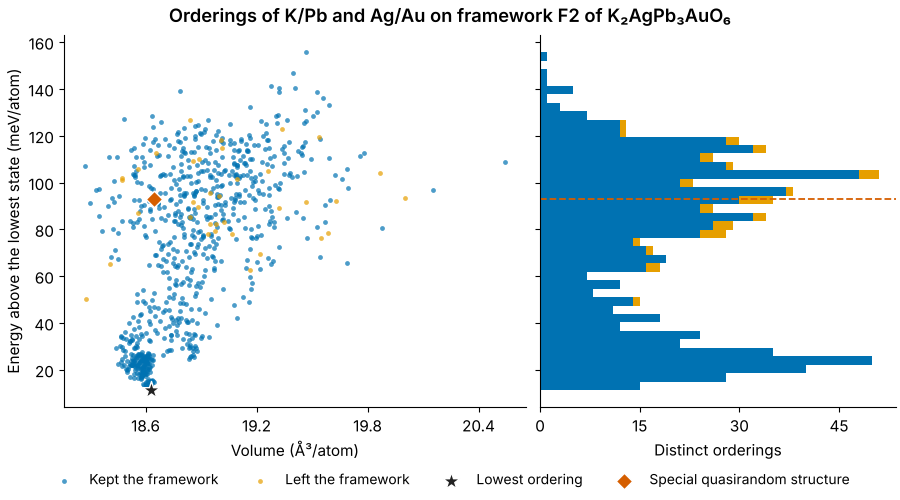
A sample of 793 orderings of K/Pb and Ag/Au in the 52-atom cell of framework F2, weighted towards low energies, lies from +11.3 to +155.7 meV/atom once relaxed. The special quasirandom structure lies at +93.1. In 36 the atoms left the framework.
